# Local structure and the atoms' vibrations: Zr5Po4F12, polymorph S2

The nominal charges in Zr5Po4F12 are Zr +4, Po -2 and F -1.

The potential here is PET-MAD (pet-mad-s v1.6.0), an open one that learned r²SCAN and covers these elements. It has no spin–orbit coupling, and no bar covers that. Po is given a mass of 208.98, and the heat and damage of radioactive decay are left out.

Total scattering and X-ray absorption fine structure see distances between atoms, blurred by vibration. Neighbours tend to move together, so the blur is less than their separate motions would give. For two atoms joined by the unit vector d, the mean square relative displacement is σ² = d·U₁·d + d·U₂·d − 2⟨(d·u₁)(d·u₂)⟩, where U is an atom's own mean square displacement and the last term is summed over all the phonons with their phases.

## Polymorph S2

The phonons are PET-MAD's, from a supercell of 294 atoms and a mesh of 10×8×4 wave vectors. Distances are those of its static structure, with no thermal expansion.

### Near contacts

Each row is a set of contacts that symmetry makes equal, in the first shell of its two elements. Two elements are listed if their shortest distance is within 1.25 times the larger of their nearest-neighbour distances. A shell ends at the widest gap in their distances that begins within 1.35 times the shortest. σ² is in Å². The last column is the share of the two atoms' separate motion at 300 K that their moving together removes.

| Pair | Length (Å) | In the primitive cell | σ² at 20 K | σ² at 100 K | σ² at 200 K | σ² at 300 K | σ² at 450 K | σ² at 600 K | Correlation |
| --- | --- | --- | --- | --- | --- | --- | --- | --- | --- |
| F–F | 2.305 | 1 | 0.0038 | 0.0038 | 0.0041 | 0.0048 | 0.0062 | 0.0078 | 75% |
| F–F | 2.314 | 1 | 0.0037 | 0.0038 | 0.0041 | 0.0048 | 0.0061 | 0.0076 | 73% |
| F–F | 2.326 | 1 | 0.0039 | 0.0040 | 0.0045 | 0.0053 | 0.0069 | 0.0087 | 72% |
| F–F | 2.328 | 1 | 0.0039 | 0.0040 | 0.0045 | 0.0053 | 0.0069 | 0.0087 | 74% |
| F–F | 2.362 | 1 | 0.0042 | 0.0043 | 0.0049 | 0.0060 | 0.0079 | 0.0100 | 69% |
| F–F | 2.363 | 1 | 0.0042 | 0.0044 | 0.0051 | 0.0062 | 0.0082 | 0.0104 | 69% |
| Zr–F | 2.004 | 1 | 0.0022 | 0.0022 | 0.0024 | 0.0028 | 0.0035 | 0.0044 | 81% |
| Zr–F | 2.007 | 1 | 0.0022 | 0.0022 | 0.0024 | 0.0028 | 0.0036 | 0.0045 | 81% |
| Zr–F | 2.016 | 1 | 0.0025 | 0.0026 | 0.0031 | 0.0038 | 0.0051 | 0.0065 | 79% |
| Zr–F | 2.032 | 1 | 0.0025 | 0.0026 | 0.0030 | 0.0037 | 0.0049 | 0.0062 | 79% |
| Zr–F | 2.056 | 1 | 0.0023 | 0.0024 | 0.0027 | 0.0032 | 0.0042 | 0.0052 | 77% |
| Zr–F | 2.059 | 1 | 0.0023 | 0.0024 | 0.0027 | 0.0032 | 0.0042 | 0.0053 | 76% |
| Zr–F | 2.063 | 1 | 0.0024 | 0.0025 | 0.0028 | 0.0033 | 0.0043 | 0.0054 | 79% |
| Zr–F | 2.063 | 1 | 0.0024 | 0.0025 | 0.0028 | 0.0034 | 0.0045 | 0.0056 | 81% |
| Zr–F | 2.064 | 1 | 0.0024 | 0.0025 | 0.0028 | 0.0034 | 0.0044 | 0.0056 | 76% |
| Zr–F | 2.064 | 1 | 0.0024 | 0.0025 | 0.0029 | 0.0034 | 0.0045 | 0.0057 | 80% |
| Zr–F | 2.064 | 1 | 0.0025 | 0.0026 | 0.0030 | 0.0037 | 0.0049 | 0.0062 | 75% |
| Zr–F | 2.066 | 1 | 0.0024 | 0.0025 | 0.0028 | 0.0033 | 0.0043 | 0.0055 | 78% |
| Zr–F | 2.068 | 1 | 0.0024 | 0.0025 | 0.0028 | 0.0034 | 0.0045 | 0.0056 | 75% |
| Zr–F | 2.071 | 1 | 0.0026 | 0.0027 | 0.0031 | 0.0037 | 0.0050 | 0.0063 | 75% |
| Zr–F | 2.077 | 1 | 0.0024 | 0.0024 | 0.0028 | 0.0033 | 0.0043 | 0.0055 | 61% |
| Zr–F | 2.081 | 1 | 0.0024 | 0.0025 | 0.0028 | 0.0033 | 0.0044 | 0.0055 | 61% |
| Zr–F | 2.090 | 1 | 0.0026 | 0.0027 | 0.0032 | 0.0039 | 0.0052 | 0.0066 | 76% |
| Zr–F | 2.090 | 1 | 0.0028 | 0.0029 | 0.0034 | 0.0042 | 0.0057 | 0.0073 | 74% |
| Zr–F | 2.092 | 1 | 0.0028 | 0.0029 | 0.0034 | 0.0042 | 0.0057 | 0.0073 | 74% |
| Zr–F | 2.098 | 1 | 0.0027 | 0.0028 | 0.0033 | 0.0040 | 0.0054 | 0.0069 | 76% |
| Zr–F | 2.098 | 1 | 0.0026 | 0.0028 | 0.0033 | 0.0040 | 0.0054 | 0.0069 | 76% |
| Zr–F | 2.102 | 1 | 0.0027 | 0.0028 | 0.0033 | 0.0041 | 0.0055 | 0.0071 | 76% |
| Zr–F | 2.115 | 1 | 0.0027 | 0.0029 | 0.0034 | 0.0042 | 0.0056 | 0.0072 | 63% |
| Zr–F | 2.115 | 1 | 0.0027 | 0.0029 | 0.0034 | 0.0042 | 0.0056 | 0.0072 | 63% |
| Zr–F | 2.118 | 1 | 0.0028 | 0.0029 | 0.0035 | 0.0044 | 0.0060 | 0.0076 | 76% |
| Zr–F | 2.125 | 1 | 0.0028 | 0.0029 | 0.0035 | 0.0044 | 0.0060 | 0.0077 | 75% |
| Zr–F | 2.127 | 1 | 0.0028 | 0.0029 | 0.0035 | 0.0044 | 0.0059 | 0.0076 | 61% |
| Zr–F | 2.127 | 1 | 0.0030 | 0.0032 | 0.0040 | 0.0051 | 0.0070 | 0.0090 | 70% |
| Zr–F | 2.129 | 1 | 0.0030 | 0.0032 | 0.0040 | 0.0051 | 0.0070 | 0.0091 | 70% |
| Zr–F | 2.132 | 1 | 0.0028 | 0.0030 | 0.0036 | 0.0045 | 0.0060 | 0.0077 | 60% |
| Zr–F | 2.147 | 1 | 0.0031 | 0.0033 | 0.0041 | 0.0052 | 0.0071 | 0.0092 | 64% |
| Zr–F | 2.149 | 1 | 0.0031 | 0.0033 | 0.0041 | 0.0052 | 0.0072 | 0.0093 | 64% |
| Zr–F | 2.149 | 1 | 0.0029 | 0.0031 | 0.0038 | 0.0048 | 0.0065 | 0.0083 | 65% |
| Zr–F | 2.155 | 1 | 0.0029 | 0.0031 | 0.0038 | 0.0049 | 0.0066 | 0.0085 | 65% |
| Zr–F | 2.157 | 1 | 0.0035 | 0.0039 | 0.0051 | 0.0068 | 0.0095 | 0.0123 | 62% |
| Zr–F | 2.167 | 1 | 0.0028 | 0.0030 | 0.0037 | 0.0047 | 0.0064 | 0.0082 | 69% |
| Zr–F | 2.167 | 1 | 0.0029 | 0.0030 | 0.0037 | 0.0047 | 0.0064 | 0.0082 | 69% |
| Zr–F | 2.169 | 1 | 0.0036 | 0.0040 | 0.0054 | 0.0071 | 0.0100 | 0.0130 | 60% |
| Zr–F | 2.169 | 1 | 0.0035 | 0.0037 | 0.0048 | 0.0062 | 0.0087 | 0.0113 | 56% |
| Zr–F | 2.172 | 1 | 0.0035 | 0.0038 | 0.0048 | 0.0063 | 0.0088 | 0.0114 | 56% |
| Zr–F | 2.210 | 1 | 0.0036 | 0.0040 | 0.0054 | 0.0071 | 0.0100 | 0.0130 | 61% |
| Zr–F | 2.217 | 1 | 0.0037 | 0.0041 | 0.0055 | 0.0073 | 0.0103 | 0.0133 | 60% |
| Zr–F | 2.231 | 1 | 0.0032 | 0.0035 | 0.0045 | 0.0058 | 0.0080 | 0.0104 | 62% |
| Zr–F | 2.236 | 1 | 0.0032 | 0.0035 | 0.0045 | 0.0058 | 0.0080 | 0.0104 | 61% |
| Zr–F | 2.236 | 1 | 0.0031 | 0.0033 | 0.0042 | 0.0054 | 0.0074 | 0.0096 | 70% |
| Zr–F | 2.264 | 1 | 0.0033 | 0.0036 | 0.0047 | 0.0062 | 0.0086 | 0.0111 | 71% |
| Zr–F | 2.359 | 1 | 0.0046 | 0.0054 | 0.0078 | 0.0106 | 0.0153 | 0.0200 | 58% |
| Zr–F | 2.362 | 1 | 0.0046 | 0.0054 | 0.0078 | 0.0107 | 0.0154 | 0.0202 | 58% |
| Zr–F | 2.368 | 1 | 0.0050 | 0.0065 | 0.0100 | 0.0140 | 0.0204 | 0.0268 | 44% |
| Zr–F | 2.440 | 1 | 0.0060 | 0.0091 | 0.0151 | 0.0216 | 0.0317 | 0.0420 | 25% |
| Po–F | 3.172 | 1 | 0.0043 | 0.0052 | 0.0077 | 0.0107 | 0.0154 | 0.0203 | 61% |
| Po–F | 3.172 | 1 | 0.0040 | 0.0048 | 0.0071 | 0.0097 | 0.0140 | 0.0184 | 68% |
| Po–F | 3.184 | 1 | 0.0044 | 0.0057 | 0.0086 | 0.0121 | 0.0175 | 0.0230 | 65% |
| Po–F | 3.208 | 1 | 0.0035 | 0.0045 | 0.0066 | 0.0090 | 0.0129 | 0.0169 | 53% |
| Po–F | 3.218 | 1 | 0.0037 | 0.0053 | 0.0083 | 0.0116 | 0.0168 | 0.0221 | 37% |
| Po–F | 3.224 | 1 | 0.0038 | 0.0055 | 0.0088 | 0.0124 | 0.0181 | 0.0238 | 36% |
| Po–F | 3.230 | 1 | 0.0041 | 0.0051 | 0.0075 | 0.0103 | 0.0149 | 0.0196 | 64% |
| Po–F | 3.231 | 1 | 0.0035 | 0.0046 | 0.0068 | 0.0093 | 0.0133 | 0.0175 | 51% |
| Po–F | 3.231 | 1 | 0.0043 | 0.0057 | 0.0088 | 0.0124 | 0.0180 | 0.0237 | 51% |
| Po–F | 3.243 | 1 | 0.0044 | 0.0058 | 0.0091 | 0.0128 | 0.0186 | 0.0245 | 51% |
| Po–F | 3.285 | 1 | 0.0042 | 0.0054 | 0.0082 | 0.0115 | 0.0166 | 0.0219 | 68% |
| Po–F | 3.325 | 1 | 0.0044 | 0.0060 | 0.0093 | 0.0131 | 0.0191 | 0.0251 | 44% |
| Po–F | 3.337 | 1 | 0.0046 | 0.0065 | 0.0102 | 0.0145 | 0.0211 | 0.0279 | 39% |
| Po–F | 3.339 | 1 | 0.0045 | 0.0064 | 0.0102 | 0.0144 | 0.0209 | 0.0276 | 39% |
| Po–F | 3.363 | 1 | 0.0048 | 0.0070 | 0.0113 | 0.0161 | 0.0236 | 0.0312 | 32% |
| Po–F | 3.364 | 1 | 0.0045 | 0.0061 | 0.0095 | 0.0134 | 0.0196 | 0.0258 | 42% |
| Po–F | 3.368 | 1 | 0.0044 | 0.0053 | 0.0080 | 0.0111 | 0.0160 | 0.0210 | 60% |
| Po–F | 3.369 | 1 | 0.0049 | 0.0071 | 0.0115 | 0.0164 | 0.0240 | 0.0317 | 31% |
| Po–F | 3.399 | 1 | 0.0047 | 0.0061 | 0.0094 | 0.0132 | 0.0192 | 0.0253 | 57% |
| Po–F | 3.400 | 1 | 0.0048 | 0.0074 | 0.0121 | 0.0172 | 0.0252 | 0.0333 | 33% |
| Po–F | 3.410 | 1 | 0.0046 | 0.0062 | 0.0096 | 0.0135 | 0.0196 | 0.0259 | 61% |
| Po–F | 3.414 | 1 | 0.0048 | 0.0063 | 0.0097 | 0.0137 | 0.0199 | 0.0263 | 57% |
| Po–F | 3.419 | 1 | 0.0049 | 0.0077 | 0.0128 | 0.0183 | 0.0268 | 0.0354 | 33% |
| Po–F | 3.461 | 1 | 0.0038 | 0.0060 | 0.0097 | 0.0137 | 0.0200 | 0.0263 | 34% |
| Po–F | 3.471 | 1 | 0.0045 | 0.0060 | 0.0093 | 0.0130 | 0.0189 | 0.0249 | 44% |
| Po–F | 3.488 | 1 | 0.0044 | 0.0059 | 0.0092 | 0.0129 | 0.0188 | 0.0248 | 42% |
| Po–F | 3.492 | 1 | 0.0046 | 0.0059 | 0.0092 | 0.0129 | 0.0187 | 0.0247 | 49% |
| Po–F | 3.502 | 1 | 0.0046 | 0.0060 | 0.0093 | 0.0130 | 0.0189 | 0.0249 | 49% |
| Po–F | 3.553 | 1 | 0.0040 | 0.0064 | 0.0105 | 0.0150 | 0.0218 | 0.0288 | 32% |
| Po–F | 3.563 | 1 | 0.0040 | 0.0059 | 0.0095 | 0.0135 | 0.0196 | 0.0259 | 37% |
| Po–F | 3.585 | 1 | 0.0060 | 0.0102 | 0.0176 | 0.0256 | 0.0377 | 0.0500 | 30% |
| Po–F | 3.588 | 1 | 0.0058 | 0.0097 | 0.0165 | 0.0239 | 0.0353 | 0.0467 | 33% |
| Po–F | 3.701 | 1 | 0.0056 | 0.0098 | 0.0169 | 0.0244 | 0.0360 | 0.0477 | 16% |
| Po–F | 3.705 | 1 | 0.0053 | 0.0091 | 0.0156 | 0.0225 | 0.0331 | 0.0439 | 19% |
| Po–F | 3.735 | 1 | 0.0060 | 0.0097 | 0.0166 | 0.0240 | 0.0354 | 0.0470 | 19% |
| Po–F | 3.758 | 1 | 0.0061 | 0.0098 | 0.0167 | 0.0242 | 0.0357 | 0.0473 | 20% |
| Po–F | 3.832 | 1 | 0.0079 | 0.0155 | 0.0280 | 0.0411 | 0.0611 | 0.0811 | 18% |
| Po–F | 3.855 | 1 | 0.0052 | 0.0076 | 0.0125 | 0.0178 | 0.0262 | 0.0346 | 35% |
| Po–F | 3.869 | 1 | 0.0055 | 0.0089 | 0.0151 | 0.0218 | 0.0320 | 0.0424 | 16% |
| Po–F | 3.877 | 1 | 0.0053 | 0.0079 | 0.0131 | 0.0187 | 0.0275 | 0.0364 | 35% |
| Po–F | 3.922 | 1 | 0.0054 | 0.0083 | 0.0139 | 0.0200 | 0.0294 | 0.0390 | 30% |
| Po–F | 3.988 | 1 | 0.0054 | 0.0083 | 0.0139 | 0.0199 | 0.0293 | 0.0387 | 31% |
| Po–F | 4.078 | 1 | 0.0052 | 0.0083 | 0.0139 | 0.0199 | 0.0293 | 0.0387 | 17% |
| Po–F | 4.083 | 1 | 0.0053 | 0.0086 | 0.0145 | 0.0209 | 0.0308 | 0.0408 | 17% |
| Po–F | 4.095 | 1 | 0.0054 | 0.0094 | 0.0160 | 0.0232 | 0.0342 | 0.0453 | 15% |
| Po–F | 4.196 | 1 | 0.0051 | 0.0082 | 0.0138 | 0.0199 | 0.0292 | 0.0386 | 22% |
| Zr–Po | 2.940 | 1 | 0.0016 | 0.0021 | 0.0034 | 0.0048 | 0.0071 | 0.0094 | 77% |
| Zr–Po | 2.941 | 1 | 0.0016 | 0.0021 | 0.0033 | 0.0047 | 0.0068 | 0.0090 | 74% |
| Zr–Po | 2.944 | 1 | 0.0016 | 0.0021 | 0.0033 | 0.0048 | 0.0070 | 0.0092 | 75% |
| Zr–Po | 2.945 | 1 | 0.0018 | 0.0024 | 0.0039 | 0.0056 | 0.0082 | 0.0109 | 78% |
| Zr–Po | 2.970 | 1 | 0.0019 | 0.0029 | 0.0049 | 0.0070 | 0.0104 | 0.0138 | 67% |
| Zr–Po | 2.987 | 1 | 0.0020 | 0.0030 | 0.0052 | 0.0076 | 0.0112 | 0.0149 | 63% |
| Zr–Po | 3.024 | 1 | 0.0019 | 0.0027 | 0.0044 | 0.0064 | 0.0094 | 0.0125 | 69% |
| Zr–Po | 3.040 | 1 | 0.0019 | 0.0027 | 0.0046 | 0.0066 | 0.0097 | 0.0129 | 69% |
| Zr–Po | 3.042 | 1 | 0.0017 | 0.0024 | 0.0039 | 0.0055 | 0.0081 | 0.0108 | 72% |
| Zr–Po | 3.056 | 1 | 0.0017 | 0.0024 | 0.0039 | 0.0056 | 0.0083 | 0.0110 | 71% |
| Zr–Po | 3.079 | 1 | 0.0020 | 0.0032 | 0.0056 | 0.0082 | 0.0121 | 0.0161 | 58% |
| Zr–Po | 3.081 | 1 | 0.0021 | 0.0034 | 0.0059 | 0.0086 | 0.0128 | 0.0169 | 57% |
| Zr–Po | 3.095 | 1 | 0.0021 | 0.0032 | 0.0056 | 0.0082 | 0.0121 | 0.0160 | 59% |
| Zr–Po | 3.105 | 1 | 0.0021 | 0.0033 | 0.0057 | 0.0083 | 0.0122 | 0.0163 | 65% |
| Zr–Po | 3.113 | 1 | 0.0022 | 0.0036 | 0.0064 | 0.0094 | 0.0139 | 0.0185 | 56% |
| Zr–Po | 3.117 | 1 | 0.0021 | 0.0033 | 0.0058 | 0.0085 | 0.0125 | 0.0166 | 65% |
| Zr–Po | 3.120 | 1 | 0.0021 | 0.0033 | 0.0058 | 0.0085 | 0.0125 | 0.0166 | 56% |
| Zr–Po | 3.120 | 1 | 0.0022 | 0.0037 | 0.0065 | 0.0096 | 0.0142 | 0.0188 | 54% |
| Zr–Po | 3.154 | 1 | 0.0020 | 0.0031 | 0.0054 | 0.0078 | 0.0116 | 0.0153 | 63% |
| Zr–Po | 3.154 | 1 | 0.0021 | 0.0033 | 0.0057 | 0.0083 | 0.0122 | 0.0162 | 62% |
| Zr–Po | 3.180 | 1 | 0.0022 | 0.0040 | 0.0072 | 0.0105 | 0.0156 | 0.0207 | 44% |
| Zr–Po | 3.185 | 1 | 0.0023 | 0.0041 | 0.0074 | 0.0109 | 0.0162 | 0.0215 | 44% |
| Zr–Po | 3.211 | 1 | 0.0029 | 0.0066 | 0.0123 | 0.0182 | 0.0272 | 0.0362 | 28% |
| Zr–Po | 3.233 | 1 | 0.0030 | 0.0071 | 0.0133 | 0.0196 | 0.0293 | 0.0390 | 23% |
| Zr–Po | 3.324 | 1 | 0.0033 | 0.0078 | 0.0148 | 0.0219 | 0.0327 | 0.0436 | 22% |
| Zr–Po | 3.374 | 1 | 0.0035 | 0.0087 | 0.0166 | 0.0246 | 0.0368 | 0.0490 | 13% |
| Zr–Po | 3.385 | 1 | 0.0030 | 0.0068 | 0.0127 | 0.0188 | 0.0281 | 0.0373 | 26% |
| Zr–Po | 3.426 | 1 | 0.0032 | 0.0078 | 0.0146 | 0.0217 | 0.0324 | 0.0431 | 21% |
| Po–Po | 3.666 | 1 | 0.0019 | 0.0037 | 0.0069 | 0.0102 | 0.0151 | 0.0201 | 60% |
| Po–Po | 3.791 | 1 | 0.0016 | 0.0027 | 0.0049 | 0.0072 | 0.0108 | 0.0143 | 68% |
| Po–Po | 3.799 | 1 | 0.0019 | 0.0037 | 0.0069 | 0.0102 | 0.0152 | 0.0202 | 56% |
| Po–Po | 3.845 | 1 | 0.0018 | 0.0035 | 0.0065 | 0.0096 | 0.0143 | 0.0190 | 46% |
| Po–Po | 3.847 | 1 | 0.0022 | 0.0047 | 0.0088 | 0.0131 | 0.0195 | 0.0260 | 40% |
| Po–Po | 3.852 | 1 | 0.0024 | 0.0052 | 0.0098 | 0.0146 | 0.0218 | 0.0290 | 27% |
| Po–Po | 3.852 | 1 | 0.0024 | 0.0057 | 0.0108 | 0.0160 | 0.0240 | 0.0319 | 41% |
| Po–Po | 3.860 | 1 | 0.0024 | 0.0057 | 0.0109 | 0.0162 | 0.0242 | 0.0323 | 40% |
| Po–Po | 3.861 | 1 | 0.0022 | 0.0048 | 0.0090 | 0.0134 | 0.0200 | 0.0266 | 38% |
| Po–Po | 3.864 | 1 | 0.0019 | 0.0037 | 0.0068 | 0.0100 | 0.0149 | 0.0198 | 44% |
| Po–Po | 3.876 | 1 | 0.0024 | 0.0052 | 0.0098 | 0.0145 | 0.0217 | 0.0288 | 28% |
| Po–Po | 3.924 | 1 | 0.0018 | 0.0033 | 0.0061 | 0.0090 | 0.0134 | 0.0178 | 60% |
| Po–Po | 3.925 | 1 | 0.0022 | 0.0049 | 0.0093 | 0.0138 | 0.0207 | 0.0275 | 35% |
| Po–Po | 3.985 | 1 | 0.0029 | 0.0079 | 0.0153 | 0.0227 | 0.0340 | 0.0453 | 33% |
| Po–Po | 4.028 | 1 | 0.0023 | 0.0054 | 0.0102 | 0.0151 | 0.0226 | 0.0300 | 35% |
| Po–Po | 4.096 | 1 | 0.0031 | 0.0085 | 0.0165 | 0.0245 | 0.0367 | 0.0488 | 31% |
| Po–Po | 4.099 | 1 | 0.0025 | 0.0064 | 0.0123 | 0.0183 | 0.0273 | 0.0363 | 27% |
| Po–Po | 4.102 | 1 | 0.0024 | 0.0061 | 0.0116 | 0.0173 | 0.0258 | 0.0343 | 29% |
| Po–Po | 4.380 | 1 | 0.0021 | 0.0042 | 0.0078 | 0.0116 | 0.0173 | 0.0230 | 49% |
| Po–Po | 4.436 | 1 | 0.0026 | 0.0067 | 0.0129 | 0.0192 | 0.0286 | 0.0381 | 11% |
| Po–Po | 4.554 | 1 | 0.0028 | 0.0076 | 0.0145 | 0.0217 | 0.0324 | 0.0431 | 6% |
| Po–Po | 4.635 | 1 | 0.0027 | 0.0072 | 0.0138 | 0.0205 | 0.0306 | 0.0408 | 6% |
| Po–Po | 4.643 | 1 | 0.0018 | 0.0035 | 0.0064 | 0.0095 | 0.0141 | 0.0188 | 54% |
| Po–Po | 4.768 | 1 | 0.0028 | 0.0073 | 0.0141 | 0.0210 | 0.0315 | 0.0419 | 7% |

Where a shell is narrow, a measurement sees its thermal σ² and the static variance of its lengths added together. By kind, and split at any gap of over 0.2 Å, these are:

| Pair | Contacts in the primitive cell | Mean length (Å) | Static variance (Å²) | Thermal σ² at 20 K (Å²) | At 300 K | Range of lengths (Å) | Range of σ² at 300 K |
| --- | --- | --- | --- | --- | --- | --- | --- |
| F–F | 6 | 2.333 | 0.0005 | 0.0040 | 0.0054 | 2.305 to 2.363 | 0.0048 to 0.0062 |
| Zr–F | 50 | 2.139 | 0.0088 | 0.0030 | 0.0053 | 2.004 to 2.440 | 0.0028 to 0.0216 |
| Po–F | 46 | 3.528 | 0.0808 | 0.0048 | 0.0165 | 3.172 to 4.196 | 0.0090 to 0.0411 |
| Zr–Po | 28 | 3.119 | 0.0178 | 0.0022 | 0.0104 | 2.940 to 3.426 | 0.0047 to 0.0246 |
| Po–Po from 3.67 Å | 18 | 3.904 | 0.0131 | 0.0022 | 0.0142 | 3.666 to 4.102 | 0.0072 to 0.0245 |
| Po–Po from 4.38 Å | 6 | 4.569 | 0.0172 | 0.0025 | 0.0172 | 4.380 to 4.768 | 0.0095 to 0.0217 |

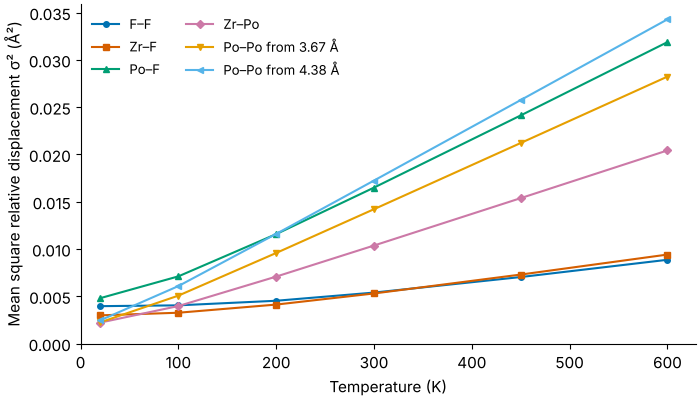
The mean σ² of each kind of near contact in S2. A stiff bond has a small value that rises slowly.

### Pair distribution

Every pair within 13.5 Å adds a Gaussian of variance σ² at its distance. With ρᵢⱼ(r) the pairs of two elements per Å and per atom, each counted from both of its atoms, ρ the atoms per Å³ and w an element's weight, G(r) = Σ wᵢ·wⱼ·ρᵢⱼ(r)/(⟨w⟩²·r) − 4πr·ρ. Here ρ = 1/19.929. For X-rays w is taken as the atomic number. At 300 K, in 1/Å²:

| r (Å) | X-rays |
| --- | --- |
| 1.20 | −0.76 |
| 1.30 | −0.82 |
| 1.40 | −0.88 |
| 1.50 | −0.95 |
| 1.60 | −1.01 |
| 1.70 | −1.07 |
| 1.80 | −1.13 |
| 1.90 | −1.14 |
| 2.00 | −0.37 |
| 2.10 | 0.47 |
| 2.20 | −0.39 |
| 2.30 | −1.04 |
| 2.40 | −1.27 |
| 2.50 | −1.31 |
| 2.60 | −1.36 |
| 2.70 | −1.48 |
| 2.80 | −1.34 |
| 2.90 | 0.23 |
| 3.00 | 2.06 |
| 3.10 | 2.45 |
| 3.20 | 1.34 |
| 3.30 | 0.09 |
| 3.40 | −0.43 |
| 3.50 | −0.44 |
| 3.60 | −0.22 |
| 3.70 | 0.99 |
| 3.80 | 2.78 |
| 3.90 | 2.94 |
| 4.00 | 1.55 |
| 4.10 | 0.80 |
| 4.20 | −0.23 |
| 4.30 | −0.87 |
| 4.40 | −1.03 |
| 4.50 | −1.01 |
| 4.60 | −0.82 |
| 4.70 | −0.75 |
| 4.80 | −0.69 |
| 4.90 | −0.42 |
| 5.00 | −0.33 |
| 5.10 | −0.58 |
| 5.20 | −0.73 |
| 5.30 | −0.20 |
| 5.40 | 0.64 |
| 5.50 | 0.72 |
| 5.60 | 0.22 |
| 5.70 | −0.02 |
| 5.80 | 0.15 |
| 5.90 | 0.52 |
| 6.00 | 0.86 |
| 6.10 | 0.42 |
| 6.20 | −0.40 |
| 6.30 | −0.75 |
| 6.40 | −0.86 |
| 6.50 | −0.88 |
| 6.60 | −0.60 |
| 6.70 | −0.25 |
| 6.80 | −0.31 |
| 6.90 | −0.49 |
| 7.00 | −0.58 |
| 7.10 | −0.68 |
| 7.20 | −0.70 |
| 7.30 | −0.65 |
| 7.40 | −0.44 |
| 7.50 | 0.10 |
| 7.60 | 0.89 |
| 7.70 | 1.64 |
| 7.80 | 1.52 |
| 7.90 | 0.93 |
| 8.00 | 0.39 |

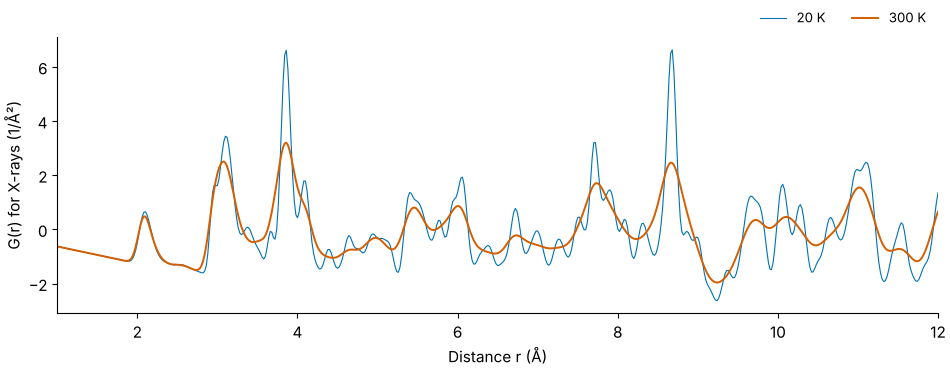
The reduced pair distribution function of S2 at 20 and 300 K, weighted for X-rays. The peaks' widths come from harmonic vibration alone, with no instrument's blur.

### Kinetic energies and isotopes

An atom's kinetic energy K is half of its share of every mode's energy, and its mean force constant is its mass times its mean square angular frequency. K exceeds the classical 3kT/2 by an amount that, when hot, goes as the force constant over the mass, so among one element's sites the stiffest draws the heavy isotopes most. Modes too soft to count elsewhere are given their classical energy here. For a nominal isotope one unit heavier than the element's mean mass m, whether or not it has one, ln β = (K/kT − 3/2)/(m + 1), to first order in the mass. For the first site below at 300 K that is (46.296/25.852 − 1.5)/(19.00 + 1) = 14.54×10⁻³. Between two phases at equilibrium the difference of their 1000 ln β is the vibrational part of the fractionation, per thousand. In the heaviest elements the nucleus's size matters more.

| Element | Atoms | Nearest neighbour (Å) | K at 20 K (meV) | K at 300 K | K at 600 K | Force constant (N/m) | 1000 ln β at 300 K | At 600 K |
| --- | --- | --- | --- | --- | --- | --- | --- | --- |
| F | 1 | 2.032 | 27.790 | 46.296 | 81.497 | 121 | 14.54 | 3.81 |
| F | 1 | 2.157 | 27.810 | 46.087 | 81.367 | 117 | 14.14 | 3.69 |
| F | 1 | 2.004 | 27.672 | 46.269 | 81.490 | 121 | 14.49 | 3.80 |
| F | 1 | 2.090 | 27.846 | 46.273 | 81.481 | 120 | 14.50 | 3.80 |
| F | 1 | 2.098 | 27.135 | 45.971 | 81.316 | 115 | 13.91 | 3.64 |
| F | 1 | 2.077 | 27.491 | 46.510 | 81.646 | 126 | 14.96 | 3.96 |
| F | 1 | 2.090 | 29.415 | 46.837 | 81.771 | 129 | 15.59 | 4.08 |
| F | 1 | 2.063 | 28.936 | 46.949 | 81.853 | 132 | 15.81 | 4.16 |
| F | 1 | 2.147 | 31.351 | 47.877 | 82.331 | 146 | 17.60 | 4.62 |
| F | 1 | 2.071 | 28.154 | 46.416 | 81.560 | 123 | 14.77 | 3.87 |
| F | 1 | 2.127 | 31.826 | 48.161 | 82.487 | 151 | 18.15 | 4.77 |
| F | 1 | 2.098 | 27.192 | 45.992 | 81.327 | 115 | 13.95 | 3.65 |
| F | 1 | 2.016 | 27.535 | 46.303 | 81.509 | 121 | 14.56 | 3.82 |
| F | 1 | 2.064 | 30.643 | 47.693 | 82.251 | 144 | 17.24 | 4.54 |
| F | 1 | 2.007 | 27.581 | 46.212 | 81.457 | 120 | 14.38 | 3.77 |
| F | 1 | 2.102 | 27.686 | 46.184 | 81.432 | 119 | 14.33 | 3.75 |
| F | 1 | 2.167 | 32.398 | 48.368 | 82.600 | 155 | 18.55 | 4.88 |
| F | 1 | 2.115 | 30.399 | 47.733 | 82.272 | 145 | 17.32 | 4.56 |
| F | 1 | 2.092 | 29.489 | 46.872 | 81.790 | 130 | 15.66 | 4.09 |
| F | 1 | 2.063 | 29.080 | 47.045 | 81.900 | 133 | 15.99 | 4.20 |
| F | 1 | 2.169 | 25.255 | 44.687 | 80.605 | 93 | 11.43 | 2.95 |
| F | 1 | 2.064 | 28.110 | 46.436 | 81.573 | 123 | 14.81 | 3.89 |
| F | 1 | 2.167 | 31.995 | 48.170 | 82.492 | 151 | 18.17 | 4.77 |
| F | 1 | 2.056 | 31.716 | 48.465 | 82.690 | 158 | 18.74 | 4.97 |
| Zr | 1 | 2.359 | 15.342 | 40.969 | 78.664 | 161 | 0.92 | 0.23 |
| Zr | 1 | 2.059 | 19.926 | 43.049 | 79.768 | 324 | 1.79 | 0.46 |
| Zr | 1 | 2.032 | 22.947 | 44.242 | 80.394 | 416 | 2.29 | 0.60 |
| Zr | 1 | 2.004 | 19.630 | 43.025 | 79.761 | 323 | 1.78 | 0.46 |
| Zr | 1 | 2.063 | 16.426 | 41.799 | 79.113 | 228 | 1.27 | 0.33 |
| Zr | 1 | 2.362 | 15.002 | 40.875 | 78.616 | 154 | 0.88 | 0.22 |
| Zr | 1 | 2.056 | 19.916 | 43.071 | 79.780 | 326 | 1.80 | 0.47 |
| Zr | 1 | 2.016 | 22.839 | 44.217 | 80.382 | 414 | 2.28 | 0.59 |
| Zr | 1 | 2.007 | 19.667 | 43.050 | 79.774 | 325 | 1.79 | 0.47 |
| Zr | 1 | 2.064 | 15.825 | 41.637 | 79.029 | 215 | 1.20 | 0.31 |
| Po | 1 | 3.113 | 7.224 | 39.289 | 77.813 | 85 | not calculated | not calculated |
| Po | 1 | 2.945 | 7.546 | 39.338 | 77.837 | 93 | not calculated | not calculated |
| Po | 1 | 2.941 | 8.257 | 39.463 | 77.900 | 114 | not calculated | not calculated |
| Po | 1 | 3.079 | 7.494 | 39.329 | 77.833 | 92 | not calculated | not calculated |
| Po | 1 | 3.208 | 6.185 | 39.166 | 77.751 | 65 | not calculated | not calculated |
| Po | 1 | 2.940 | 8.183 | 39.442 | 77.890 | 111 | not calculated | not calculated |
| Po | 1 | 3.042 | 7.901 | 39.396 | 77.867 | 103 | not calculated | not calculated |
| Po | 1 | 2.970 | 6.862 | 39.268 | 77.803 | 82 | not calculated | not calculated |

## Limits

The motion is harmonic, so the peaks are symmetric. These values have no error bar of their own. No separate long-range electric term is added to the phonons, so the splitting of longitudinal from transverse optical modes is missing at Γ and rough near it. The Po–F shell has no clear end, as the next distance after 4.196 Å is 4.319 Å. A shell ends at the widest gap in its distances that begins within 1.35 times the shortest. For loose contacts a small change of structure can move that end far, so their counts and means can't be compared between polymorphs. The F–F contacts stop at 2.363 Å, and the next is at 2.464 Å. The Po–F contacts stop at 4.196 Å, and the next is at 4.319 Å. The Po–Po contacts stop at 4.768 Å, and the next is at 5.329 Å. No neutron scattering length is tabulated for Po in pymatgen, so no G(r) is given for neutrons.
